# The melt: density, structure, diffusion and viscosity: Y2V4Cu3O16, polymorph S4

The nominal charges in Y2V4Cu3O16 are Y +3, V +5, Cu +2 and O -2.

Classical molecular dynamics of the melt in a learned interatomic potential, with diffusion from mean squared displacements and viscosity from the Green–Kubo relation. A melt has no memory of a polymorph, so this holds for the composition. The box holds 450 atoms for 82 ps, so the melt cannot part into two liquids or lose a gas as a real one might, and diffusion in so small a box is somewhat too slow. The nuclei are classical, and the potential has no explicit electrons.

A box of 450 atoms was melted at 2400 K and drawn out into a cube. Copies were run at 1.05, 1.2 and 1.35 times 1790 K, from which a slab of polymorph S4 showed signs of melting beside its melt in the runs on the crystal. The melting point may lie well below that. Each settled for 12 ps and was measured for 20 ps at zero pressure, and then ran for 50 ps at its mean volume with a weak thermostat. The time step was 2 fs.

A run is left out if it swelled to over 2.5 times the volume of the crystal at rest, as when something boils off, or if its volume drifted steadily by over 6% from the first three tenths of the measured stretch to the last three. So is any run hotter than one that swelled.

| T (K) | Volume over the crystal's | Drift (%) | Kept |
| --- | --- | --- | --- |
| 1880 | 1.36 ± 0.01 | -0.7 | yes |
| 2150 | 1.39 ± 0.02 | 2.4 | yes |
| 2420 | 1.40 ± 0.02 | 2.2 | yes |

## Density and heat capacity

The enthalpy is measured from the crystal at rest, whose volume is 11.65 Å³ per atom. Errors are from five blocks, and are doubled, since a melt's blocks are correlated. The density is 1.66054 × 33.128/V, where 33.128 is the mean atomic mass.

| T set (K) | T found (K) | Enthalpy (meV/atom) | V (Å³/atom) | Density (g/cm³) |
| --- | --- | --- | --- | --- |
| 1880 | 1899 | 724.0 ± 7.3 | 15.83 ± 0.16 | 3.475 ± 0.035 |
| 2150 | 2161 | 819.7 ± 13.0 | 16.23 ± 0.26 | 3.390 ± 0.055 |
| 2420 | 2438 | 913.5 ± 19.7 | 16.29 ± 0.18 | 3.377 ± 0.037 |

A melt that is still settling, or boiling, shows a drift. These are successive tenths of each measured stretch, as the enthalpy and V.

| Tenth | 1880 K | 2150 K | 2420 K |
| --- | --- | --- | --- |
| 1 | 723.6, 16.17 | 841.9, 16.18 | 914.0, 16.00 |
| 2 | 716.4, 16.01 | 836.7, 16.09 | 872.7, 16.10 |
| 3 | 731.7, 15.89 | 806.5, 15.96 | 895.5, 16.02 |
| 4 | 734.2, 15.41 | 790.7, 15.89 | 912.0, 16.38 |
| 5 | 734.3, 15.56 | 820.2, 16.27 | 904.1, 16.62 |
| 6 | 721.1, 15.80 | 814.5, 16.46 | 896.1, 16.48 |
| 7 | 726.0, 15.76 | 820.6, 16.01 | 906.9, 16.13 |
| 8 | 729.0, 16.06 | 823.6, 16.07 | 938.1, 16.28 |
| 9 | 710.0, 15.87 | 817.9, 16.69 | 948.4, 16.58 |
| 10 | 713.9, 15.78 | 824.7, 16.64 | 947.1, 16.30 |

A straight line's slope is Σ (T − T̄) y / Σ (T − T̄)², with the temperatures found, and its error is from the points' errors or their scatter, whichever is larger. With y = ln V the expansion is 7.65/145298 = 53 ± 28 × 10⁻⁶/K, and with y the enthalpy the heat capacity is 51059/145298 = 0.3514 meV/K per atom, or 4.08 ± 0.45 k.

## Structure

g(r) is the density of one element's atoms at a distance r from another's, over their mean density. It was gathered in steps of 0.05 Å, and is printed in steps of 0.1 Å from the first that isn't empty.

At 1880 K:

| r (Å) | O–O | O–V | O–Cu | O–Y | V–V | V–Cu | V–Y | Cu–Cu | Cu–Y | Y–Y |
| --- | --- | --- | --- | --- | --- | --- | --- | --- | --- | --- |
| 1.15 | 0.20 | 0 | 0 | 0 | 0 | 0 | 0 | 0 | 0 | 0 |
| 1.25 | 0.28 | 0 | 0 | 0 | 0 | 0 | 0 | 0 | 0 | 0 |
| 1.35 | 0.04 | 0 | 0 | 0 | 0 | 0 | 0 | 0 | 0 | 0 |
| 1.45 | 0.01 | 0.06 | 0 | 0 | 0 | 0 | 0 | 0 | 0 | 0 |
| 1.55 | 0.01 | 2.04 | 0.02 | 0 | 0 | 0 | 0 | 0 | 0 | 0 |
| 1.65 | 0 | 8.11 | 0.46 | 0 | 0 | 0 | 0 | 0 | 0 | 0 |
| 1.75 | 0 | 8.55 | 2.12 | 0 | 0 | 0 | 0 | 0 | 0 | 0 |
| 1.85 | 0 | 4.43 | 3.75 | 0.08 | 0 | 0 | 0 | 0 | 0 | 0 |
| 1.95 | 0 | 1.81 | 3.43 | 0.61 | 0 | 0 | 0 | 0.01 | 0 | 0 |
| 2.05 | 0.01 | 0.65 | 2.45 | 2.23 | 0 | 0 | 0 | 0.03 | 0 | 0 |
| 2.15 | 0.04 | 0.28 | 1.56 | 3.78 | 0 | 0.01 | 0 | 0.12 | 0 | 0 |
| 2.25 | 0.12 | 0.14 | 1.10 | 4.21 | 0 | 0.04 | 0 | 0.30 | 0 | 0 |
| 2.35 | 0.36 | 0.11 | 0.80 | 3.52 | 0 | 0.15 | 0 | 0.47 | 0 | 0 |
| 2.45 | 0.79 | 0.10 | 0.69 | 2.51 | 0 | 0.32 | 0 | 0.89 | 0 | 0 |
| 2.55 | 1.33 | 0.10 | 0.60 | 1.77 | 0.02 | 0.70 | 0.01 | 1.12 | 0.02 | 0 |
| 2.65 | 1.90 | 0.11 | 0.56 | 1.16 | 0.04 | 0.99 | 0.01 | 1.47 | 0.13 | 0 |
| 2.75 | 2.19 | 0.14 | 0.59 | 0.87 | 0.14 | 1.29 | 0.07 | 1.65 | 0.20 | 0 |
| 2.85 | 2.17 | 0.19 | 0.61 | 0.64 | 0.26 | 1.58 | 0.36 | 1.74 | 0.46 | 0 |
| 2.95 | 1.93 | 0.24 | 0.61 | 0.53 | 0.45 | 1.91 | 0.96 | 1.73 | 0.73 | 0.02 |
| 3.05 | 1.63 | 0.33 | 0.66 | 0.46 | 0.72 | 1.97 | 1.58 | 1.67 | 0.97 | 0.02 |
| 3.15 | 1.34 | 0.41 | 0.70 | 0.40 | 0.76 | 2.21 | 2.07 | 1.81 | 1.31 | 0.13 |
| 3.25 | 1.13 | 0.52 | 0.76 | 0.42 | 0.94 | 2.36 | 2.23 | 1.76 | 1.44 | 0.34 |
| 3.35 | 1.03 | 0.64 | 0.78 | 0.44 | 1.07 | 2.22 | 2.38 | 1.63 | 1.57 | 0.59 |
| 3.45 | 0.95 | 0.71 | 0.82 | 0.46 | 1.00 | 2.02 | 2.64 | 1.41 | 1.57 | 0.92 |
| 3.55 | 0.90 | 0.84 | 0.89 | 0.51 | 0.80 | 1.73 | 2.89 | 1.30 | 1.56 | 1.24 |
| 3.65 | 0.88 | 0.93 | 0.94 | 0.58 | 0.61 | 1.42 | 3.14 | 1.16 | 1.44 | 1.44 |
| 3.75 | 0.84 | 1.04 | 0.98 | 0.65 | 0.57 | 1.07 | 3.16 | 1.00 | 1.40 | 1.74 |
| 3.85 | 0.80 | 1.11 | 1.07 | 0.76 | 0.51 | 0.95 | 2.74 | 0.94 | 1.33 | 1.61 |
| 3.95 | 0.78 | 1.18 | 1.10 | 0.87 | 0.55 | 0.83 | 2.10 | 0.91 | 1.09 | 1.57 |
| 4.05 | 0.77 | 1.26 | 1.14 | 0.94 | 0.70 | 0.74 | 1.41 | 0.85 | 0.94 | 1.55 |
| 4.15 | 0.77 | 1.32 | 1.24 | 1.08 | 0.83 | 0.78 | 1.07 | 0.80 | 0.91 | 1.24 |
| 4.25 | 0.79 | 1.35 | 1.28 | 1.15 | 0.87 | 0.73 | 0.80 | 0.82 | 0.80 | 1.31 |
| 4.35 | 0.81 | 1.37 | 1.29 | 1.26 | 0.94 | 0.74 | 0.62 | 0.85 | 0.77 | 0.90 |
| 4.45 | 0.83 | 1.35 | 1.28 | 1.34 | 1.00 | 0.75 | 0.52 | 0.80 | 0.76 | 0.99 |
| 4.55 | 0.86 | 1.29 | 1.25 | 1.36 | 1.07 | 0.75 | 0.47 | 0.78 | 0.73 | 0.87 |
| 4.65 | 0.89 | 1.21 | 1.20 | 1.45 | 1.13 | 0.74 | 0.47 | 0.91 | 0.72 | 0.77 |
| 4.75 | 0.93 | 1.14 | 1.12 | 1.44 | 1.25 | 0.78 | 0.44 | 0.95 | 0.74 | 0.78 |
| 4.85 | 0.98 | 1.05 | 1.06 | 1.41 | 1.25 | 0.86 | 0.47 | 0.92 | 0.80 | 0.64 |
| 4.95 | 1.02 | 0.99 | 0.98 | 1.32 | 1.25 | 0.84 | 0.53 | 0.87 | 0.80 | 0.65 |
| 5.05 | 1.07 | 0.95 | 0.94 | 1.22 | 1.22 | 0.86 | 0.54 | 0.99 | 0.82 | 0.70 |
| 5.15 | 1.09 | 0.94 | 0.92 | 1.12 | 1.29 | 0.92 | 0.59 | 1.02 | 0.91 | 0.76 |
| 5.25 | 1.15 | 0.92 | 0.88 | 1.01 | 1.27 | 0.91 | 0.62 | 1.05 | 0.90 | 0.72 |
| 5.35 | 1.15 | 0.91 | 0.88 | 0.93 | 1.31 | 0.95 | 0.69 | 1.07 | 0.96 | 0.76 |
| 5.45 | 1.15 | 0.90 | 0.86 | 0.85 | 1.20 | 0.96 | 0.74 | 1.15 | 1.02 | 0.79 |
| 5.55 | 1.15 | 0.90 | 0.88 | 0.83 | 1.24 | 1.00 | 0.78 | 1.12 | 1.08 | 0.88 |
| 5.65 | 1.12 | 0.93 | 0.88 | 0.80 | 1.22 | 1.06 | 0.84 | 1.12 | 1.14 | 0.97 |
| 5.75 | 1.11 | 0.93 | 0.89 | 0.80 | 1.20 | 1.06 | 0.91 | 1.12 | 1.12 | 1.10 |
| 5.85 | 1.07 | 0.96 | 0.90 | 0.76 | 1.22 | 1.08 | 0.96 | 1.20 | 1.14 | 0.99 |
| 5.95 | 1.05 | 0.97 | 0.92 | 0.80 | 1.15 | 1.04 | 0.99 | 1.12 | 1.19 | 1.11 |

At 2150 K:

| r (Å) | O–O | O–V | O–Cu | O–Y | V–V | V–Cu | V–Y | Cu–Cu | Cu–Y | Y–Y |
| --- | --- | --- | --- | --- | --- | --- | --- | --- | --- | --- |
| 1.15 | 0.24 | 0 | 0 | 0 | 0 | 0 | 0 | 0 | 0 | 0 |
| 1.25 | 0.31 | 0 | 0 | 0 | 0 | 0 | 0 | 0 | 0 | 0 |
| 1.35 | 0.09 | 0 | 0 | 0 | 0 | 0 | 0 | 0 | 0 | 0 |
| 1.45 | 0.02 | 0.09 | 0 | 0 | 0 | 0 | 0 | 0 | 0 | 0 |
| 1.55 | 0.01 | 2.32 | 0.02 | 0 | 0 | 0 | 0 | 0 | 0 | 0 |
| 1.65 | 0.01 | 7.83 | 0.57 | 0 | 0 | 0 | 0 | 0 | 0 | 0 |
| 1.75 | 0 | 8.30 | 2.08 | 0.01 | 0 | 0 | 0 | 0 | 0 | 0 |
| 1.85 | 0 | 4.65 | 3.36 | 0.11 | 0 | 0 | 0 | 0 | 0 | 0 |
| 1.95 | 0 | 1.98 | 3.19 | 0.84 | 0 | 0 | 0 | 0.01 | 0 | 0 |
| 2.05 | 0.02 | 0.83 | 2.31 | 2.33 | 0 | 0 | 0 | 0.05 | 0 | 0 |
| 2.15 | 0.05 | 0.37 | 1.58 | 3.82 | 0 | 0.01 | 0 | 0.18 | 0 | 0 |
| 2.25 | 0.16 | 0.20 | 1.14 | 3.97 | 0 | 0.06 | 0 | 0.41 | 0 | 0 |
| 2.35 | 0.40 | 0.13 | 0.86 | 3.45 | 0 | 0.17 | 0 | 0.82 | 0 | 0 |
| 2.45 | 0.84 | 0.11 | 0.72 | 2.38 | 0.01 | 0.44 | 0 | 1.01 | 0.02 | 0 |
| 2.55 | 1.38 | 0.11 | 0.65 | 1.75 | 0.02 | 0.75 | 0 | 1.18 | 0.06 | 0 |
| 2.65 | 1.84 | 0.13 | 0.63 | 1.26 | 0.07 | 1.02 | 0.02 | 1.40 | 0.18 | 0 |
| 2.75 | 2.06 | 0.16 | 0.64 | 0.86 | 0.15 | 1.43 | 0.13 | 1.57 | 0.31 | 0 |
| 2.85 | 2.09 | 0.20 | 0.68 | 0.67 | 0.39 | 1.72 | 0.45 | 1.41 | 0.52 | 0 |
| 2.95 | 1.86 | 0.25 | 0.66 | 0.52 | 0.57 | 1.84 | 0.99 | 1.44 | 0.81 | 0.01 |
| 3.05 | 1.62 | 0.32 | 0.68 | 0.48 | 0.72 | 2.00 | 1.66 | 1.86 | 1.13 | 0.05 |
| 3.15 | 1.33 | 0.42 | 0.74 | 0.45 | 0.86 | 2.15 | 2.05 | 1.57 | 1.28 | 0.21 |
| 3.25 | 1.17 | 0.52 | 0.78 | 0.43 | 1.04 | 2.21 | 2.24 | 1.49 | 1.43 | 0.46 |
| 3.35 | 1.04 | 0.60 | 0.81 | 0.48 | 1.11 | 2.13 | 2.37 | 1.43 | 1.53 | 0.80 |
| 3.45 | 0.96 | 0.72 | 0.87 | 0.52 | 1.10 | 1.98 | 2.54 | 1.33 | 1.57 | 1.19 |
| 3.55 | 0.91 | 0.82 | 0.90 | 0.54 | 0.87 | 1.69 | 2.90 | 1.25 | 1.48 | 1.42 |
| 3.65 | 0.88 | 0.90 | 0.96 | 0.61 | 0.71 | 1.35 | 3.01 | 1.22 | 1.49 | 1.59 |
| 3.75 | 0.83 | 1.02 | 0.99 | 0.67 | 0.63 | 1.23 | 2.87 | 1.05 | 1.45 | 1.73 |
| 3.85 | 0.84 | 1.09 | 1.07 | 0.79 | 0.54 | 0.99 | 2.53 | 0.94 | 1.30 | 1.71 |
| 3.95 | 0.81 | 1.19 | 1.10 | 0.86 | 0.58 | 0.87 | 1.92 | 0.89 | 1.14 | 1.61 |
| 4.05 | 0.78 | 1.25 | 1.14 | 0.95 | 0.64 | 0.80 | 1.46 | 0.98 | 1.11 | 1.64 |
| 4.15 | 0.79 | 1.29 | 1.21 | 1.06 | 0.78 | 0.78 | 1.10 | 0.91 | 1.00 | 1.43 |
| 4.25 | 0.81 | 1.33 | 1.22 | 1.15 | 0.83 | 0.73 | 0.80 | 0.92 | 0.87 | 1.26 |
| 4.35 | 0.83 | 1.35 | 1.25 | 1.24 | 0.88 | 0.77 | 0.64 | 0.88 | 0.87 | 1.02 |
| 4.45 | 0.84 | 1.32 | 1.25 | 1.34 | 0.97 | 0.76 | 0.60 | 0.88 | 0.76 | 0.92 |
| 4.55 | 0.86 | 1.26 | 1.21 | 1.37 | 1.05 | 0.78 | 0.55 | 0.86 | 0.74 | 0.87 |
| 4.65 | 0.89 | 1.22 | 1.17 | 1.43 | 1.17 | 0.80 | 0.53 | 0.88 | 0.76 | 0.82 |
| 4.75 | 0.92 | 1.14 | 1.12 | 1.40 | 1.17 | 0.80 | 0.56 | 0.89 | 0.81 | 0.68 |
| 4.85 | 0.98 | 1.08 | 1.06 | 1.38 | 1.19 | 0.80 | 0.59 | 0.92 | 0.80 | 0.67 |
| 4.95 | 1.01 | 1.02 | 1.02 | 1.30 | 1.23 | 0.92 | 0.60 | 0.95 | 0.81 | 0.67 |
| 5.05 | 1.06 | 0.98 | 0.96 | 1.23 | 1.22 | 0.91 | 0.65 | 0.99 | 0.88 | 0.72 |
| 5.15 | 1.09 | 0.97 | 0.93 | 1.12 | 1.26 | 0.90 | 0.68 | 0.94 | 0.91 | 0.70 |
| 5.25 | 1.12 | 0.92 | 0.92 | 1.04 | 1.23 | 0.94 | 0.72 | 1.00 | 0.96 | 0.80 |
| 5.35 | 1.13 | 0.91 | 0.91 | 0.96 | 1.27 | 0.99 | 0.76 | 1.03 | 0.93 | 0.88 |
| 5.45 | 1.13 | 0.92 | 0.88 | 0.89 | 1.24 | 0.96 | 0.77 | 1.02 | 0.99 | 0.74 |
| 5.55 | 1.13 | 0.94 | 0.89 | 0.85 | 1.26 | 1.02 | 0.86 | 1.09 | 1.06 | 0.81 |
| 5.65 | 1.12 | 0.93 | 0.90 | 0.82 | 1.23 | 1.03 | 0.90 | 1.07 | 1.12 | 0.90 |
| 5.75 | 1.10 | 0.95 | 0.91 | 0.81 | 1.23 | 1.04 | 0.90 | 1.09 | 1.17 | 0.98 |
| 5.85 | 1.08 | 0.96 | 0.92 | 0.80 | 1.22 | 1.07 | 1.00 | 1.06 | 1.19 | 1.02 |
| 5.95 | 1.05 | 0.97 | 0.93 | 0.83 | 1.15 | 1.05 | 0.99 | 1.04 | 1.18 | 1.02 |

At 2420 K:

| r (Å) | O–O | O–V | O–Cu | O–Y | V–V | V–Cu | V–Y | Cu–Cu | Cu–Y | Y–Y |
| --- | --- | --- | --- | --- | --- | --- | --- | --- | --- | --- |
| 1.05 | 0.01 | 0 | 0 | 0 | 0 | 0 | 0 | 0 | 0 | 0 |
| 1.15 | 0.23 | 0 | 0 | 0 | 0 | 0 | 0 | 0 | 0 | 0 |
| 1.25 | 0.34 | 0 | 0 | 0 | 0 | 0 | 0 | 0 | 0 | 0 |
| 1.35 | 0.11 | 0 | 0 | 0 | 0 | 0 | 0 | 0 | 0 | 0 |
| 1.45 | 0.05 | 0.14 | 0 | 0 | 0 | 0 | 0 | 0 | 0 | 0 |
| 1.55 | 0.02 | 2.54 | 0.05 | 0 | 0 | 0 | 0 | 0 | 0 | 0 |
| 1.65 | 0.01 | 7.58 | 0.61 | 0 | 0 | 0 | 0 | 0 | 0 | 0 |
| 1.75 | 0 | 7.57 | 2.12 | 0.01 | 0 | 0 | 0 | 0 | 0 | 0 |
| 1.85 | 0 | 4.66 | 3.15 | 0.20 | 0 | 0 | 0 | 0 | 0 | 0 |
| 1.95 | 0.01 | 2.25 | 2.86 | 1.02 | 0 | 0 | 0 | 0.01 | 0 | 0 |
| 2.05 | 0.03 | 0.99 | 2.19 | 2.47 | 0 | 0.01 | 0 | 0.05 | 0 | 0 |
| 2.15 | 0.08 | 0.48 | 1.61 | 3.66 | 0 | 0.03 | 0 | 0.19 | 0 | 0 |
| 2.25 | 0.24 | 0.28 | 1.14 | 3.75 | 0 | 0.07 | 0 | 0.41 | 0 | 0 |
| 2.35 | 0.51 | 0.19 | 0.88 | 3.08 | 0.01 | 0.28 | 0 | 0.72 | 0.01 | 0 |
| 2.45 | 0.93 | 0.15 | 0.80 | 2.28 | 0 | 0.49 | 0 | 1.03 | 0.04 | 0 |
| 2.55 | 1.42 | 0.16 | 0.73 | 1.68 | 0.06 | 0.79 | 0 | 1.21 | 0.10 | 0 |
| 2.65 | 1.77 | 0.16 | 0.68 | 1.24 | 0.13 | 1.13 | 0.03 | 1.30 | 0.21 | 0 |
| 2.75 | 1.97 | 0.17 | 0.68 | 0.86 | 0.24 | 1.40 | 0.16 | 1.42 | 0.45 | 0 |
| 2.85 | 1.94 | 0.23 | 0.68 | 0.73 | 0.47 | 1.66 | 0.48 | 1.60 | 0.72 | 0 |
| 2.95 | 1.76 | 0.27 | 0.72 | 0.62 | 0.72 | 1.78 | 0.93 | 1.42 | 0.89 | 0.03 |
| 3.05 | 1.55 | 0.35 | 0.72 | 0.55 | 0.81 | 1.81 | 1.58 | 1.39 | 1.17 | 0.12 |
| 3.15 | 1.35 | 0.43 | 0.77 | 0.52 | 1.08 | 1.98 | 1.91 | 1.48 | 1.32 | 0.38 |
| 3.25 | 1.17 | 0.53 | 0.78 | 0.50 | 1.17 | 2.04 | 2.14 | 1.40 | 1.52 | 0.64 |
| 3.35 | 1.04 | 0.62 | 0.85 | 0.50 | 1.24 | 2.03 | 2.30 | 1.44 | 1.66 | 0.96 |
| 3.45 | 0.97 | 0.72 | 0.85 | 0.52 | 1.20 | 1.84 | 2.45 | 1.24 | 1.56 | 1.24 |
| 3.55 | 0.94 | 0.81 | 0.88 | 0.56 | 0.98 | 1.62 | 2.45 | 1.12 | 1.51 | 1.58 |
| 3.65 | 0.89 | 0.92 | 0.95 | 0.66 | 0.84 | 1.39 | 2.66 | 1.12 | 1.59 | 1.72 |
| 3.75 | 0.85 | 0.99 | 0.98 | 0.68 | 0.72 | 1.17 | 2.51 | 1.07 | 1.42 | 1.83 |
| 3.85 | 0.85 | 1.08 | 1.02 | 0.77 | 0.60 | 0.98 | 2.32 | 0.92 | 1.29 | 1.74 |
| 3.95 | 0.82 | 1.15 | 1.12 | 0.85 | 0.60 | 0.91 | 1.89 | 0.87 | 1.28 | 1.71 |
| 4.05 | 0.81 | 1.22 | 1.14 | 0.95 | 0.64 | 0.86 | 1.35 | 0.79 | 1.07 | 1.54 |
| 4.15 | 0.79 | 1.25 | 1.17 | 1.01 | 0.68 | 0.81 | 1.09 | 0.80 | 1.04 | 1.46 |
| 4.25 | 0.81 | 1.31 | 1.18 | 1.09 | 0.72 | 0.82 | 0.84 | 0.79 | 0.95 | 1.21 |
| 4.35 | 0.84 | 1.30 | 1.24 | 1.17 | 0.82 | 0.81 | 0.70 | 0.91 | 0.89 | 1.17 |
| 4.45 | 0.86 | 1.32 | 1.23 | 1.25 | 0.89 | 0.81 | 0.63 | 0.89 | 0.87 | 1.06 |
| 4.55 | 0.87 | 1.26 | 1.21 | 1.34 | 1.00 | 0.83 | 0.56 | 0.78 | 0.85 | 0.94 |
| 4.65 | 0.90 | 1.20 | 1.17 | 1.40 | 1.00 | 0.81 | 0.61 | 0.80 | 0.79 | 0.73 |
| 4.75 | 0.92 | 1.13 | 1.09 | 1.37 | 1.07 | 0.82 | 0.54 | 0.87 | 0.80 | 0.76 |
| 4.85 | 0.98 | 1.06 | 1.08 | 1.32 | 1.10 | 0.86 | 0.59 | 0.86 | 0.76 | 0.76 |
| 4.95 | 1.01 | 1.03 | 1.01 | 1.28 | 1.11 | 0.87 | 0.60 | 0.83 | 0.79 | 0.63 |
| 5.05 | 1.04 | 1.00 | 0.98 | 1.20 | 1.13 | 0.95 | 0.68 | 0.94 | 0.82 | 0.69 |
| 5.15 | 1.08 | 0.95 | 0.94 | 1.11 | 1.24 | 0.95 | 0.69 | 0.95 | 0.86 | 0.72 |
| 5.25 | 1.10 | 0.94 | 0.92 | 1.05 | 1.20 | 0.95 | 0.73 | 0.97 | 0.95 | 0.71 |
| 5.35 | 1.12 | 0.93 | 0.91 | 0.97 | 1.23 | 0.98 | 0.76 | 1.02 | 0.93 | 0.76 |
| 5.45 | 1.12 | 0.93 | 0.92 | 0.94 | 1.22 | 1.03 | 0.85 | 1.05 | 0.94 | 0.80 |
| 5.55 | 1.10 | 0.92 | 0.92 | 0.88 | 1.21 | 1.01 | 0.84 | 1.01 | 0.98 | 0.85 |
| 5.65 | 1.09 | 0.92 | 0.92 | 0.86 | 1.19 | 1.04 | 0.87 | 1.08 | 0.99 | 0.93 |
| 5.75 | 1.09 | 0.93 | 0.92 | 0.84 | 1.17 | 1.05 | 0.96 | 1.01 | 1.01 | 0.97 |
| 5.85 | 1.06 | 0.95 | 0.93 | 0.86 | 1.20 | 1.10 | 1.03 | 1.08 | 1.06 | 1.04 |
| 5.95 | 1.05 | 0.95 | 0.93 | 0.82 | 1.14 | 1.05 | 1.01 | 1.03 | 1.15 | 1.11 |

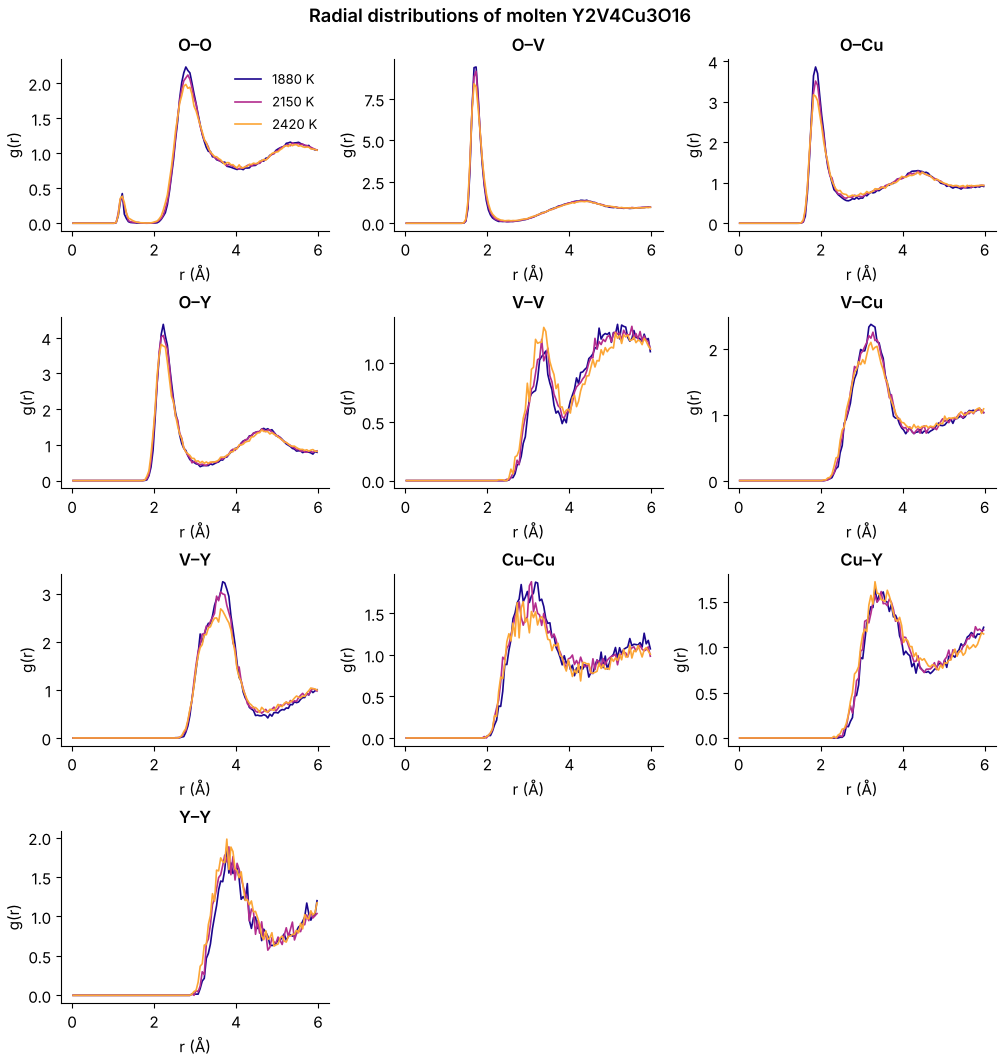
The radial distribution of each pair of elements in molten Y2V4Cu3O16, at 1880, 2150 and 2420 K.

The number of neighbours is the integral of 4πr²ρ g(r) out to the minimum after the first peak, on the finer steps. A peak under 0.8 doesn't count, and a pair is left out unless g(r), smoothed, then falls to under 1 and under 0.6 of the peak within the range gathered.

| T (K) | Pair | Peak (Å) | Height | Minimum (Å) | Of the second round the first | Of the first round the second |
| --- | --- | --- | --- | --- | --- | --- |
| 1880 | O–O | 2.78 | 2.2 | 4.10 | 10.99 | 10.99 |
| 2150 | O–O | 2.83 | 2.1 | 4.10 | 10.73 | 10.73 |
| 2420 | O–O | 2.78 | 2.0 | 4.15 | 11.04 | 11.04 |
| 1880 | O–V | 1.73 | 9.4 | 2.50 | 1.03 | 4.13 |
| 2150 | O–V | 1.73 | 9.2 | 2.55 | 1.04 | 4.16 |
| 2420 | O–V | 1.68 | 8.4 | 2.60 | 1.05 | 4.22 |
| 1880 | O–Cu | 1.88 | 3.9 | 2.70 | 0.70 | 3.71 |
| 2150 | O–Cu | 1.88 | 3.5 | 2.65 | 0.65 | 3.46 |
| 2420 | O–Cu | 1.83 | 3.2 | 2.75 | 0.69 | 3.65 |
| 1880 | O–Y | 2.23 | 4.4 | 3.20 | 0.82 | 6.59 |
| 2150 | O–Y | 2.23 | 4.1 | 3.25 | 0.82 | 6.56 |
| 2420 | O–Y | 2.18 | 3.8 | 3.35 | 0.85 | 6.78 |
| 1880 | V–V | 3.43 | 1.1 | 3.90 | 1.14 | 1.14 |
| 2150 | V–V | 3.33 | 1.2 | 3.90 | 1.23 | 1.23 |
| 2420 | V–V | 3.38 | 1.3 | 3.95 | 1.47 | 1.47 |
| 1880 | V–Cu | 3.23 | 2.4 | 4.35 | 2.82 | 3.76 |
| 2150 | V–Cu | 3.28 | 2.3 | 4.35 | 2.78 | 3.70 |
| 2420 | V–Cu | 3.23 | 2.1 | 4.25 | 2.59 | 3.45 |
| 1880 | V–Y | 3.68 | 3.2 | 4.80 | 2.75 | 5.49 |
| 2150 | V–Y | 3.62 | 3.0 | 4.60 | 2.52 | 5.04 |
| 2420 | V–Y | 3.62 | 2.7 | 4.80 | 2.53 | 5.05 |
| 1880 | Cu–Cu | 3.18 | 1.9 | 4.55 | 2.99 | 2.99 |
| 2150 | Cu–Cu | 3.08 | 1.9 | 4.55 | 2.91 | 2.91 |
| 2420 | Cu–Cu | 2.88 | 1.6 | 4.20 | 2.20 | 2.20 |
| 1880 | Cu–Y | 3.33 | 1.7 | 4.65 | 1.78 | 2.66 |
| 2150 | Cu–Y | 3.48 | 1.6 | 4.55 | 1.71 | 2.56 |
| 2420 | Cu–Y | 3.33 | 1.7 | 4.90 | 2.18 | 3.27 |
| 1880 | Y–Y | 3.78 | 1.9 | 4.95 | 1.98 | 1.98 |
| 2150 | Y–Y | 3.83 | 1.9 | 4.85 | 1.95 | 1.95 |
| 2420 | Y–Y | 3.78 | 2.0 | 5.00 | 2.22 | 2.22 |

The same integral, out to about a covalent bond's length, shows bonds between elements that were given negative nominal charges, which those charges don't allow for. The crystal's are counted for as many atoms. All runs began from one melt, so any beyond the crystal's may have formed while that was made.

| T (K) | Pair | Within (Å) | Bonds in the box |
| --- | --- | --- | --- |
| crystal at rest | O–O | 1.70 | 0.0 |
| 1880 | O–O | 1.70 | 6.0 |
| 2150 | O–O | 1.70 | 7.6 |
| 2420 | O–O | 1.70 | 8.7 |

## Diffusion

The mean squared displacement of O, in Å²:

| Time (ps) | 1880 K | 2150 K | 2420 K |
| --- | --- | --- | --- |
| 0.1 | 0.63 | 0.75 | 0.89 |
| 0.2 | 1.12 | 1.40 | 1.69 |
| 0.3 | 1.48 | 1.93 | 2.35 |
| 0.4 | 1.79 | 2.40 | 2.94 |
| 0.7 | 2.55 | 3.58 | 4.49 |
| 1.2 | 3.59 | 5.27 | 6.80 |
| 1.9 | 4.88 | 7.41 | 9.78 |
| 3.1 | 6.90 | 10.75 | 14.53 |
| 5.0 | 9.70 | 15.55 | 21.56 |
| 7.5 | 13.12 | 21.41 | 30.45 |
| 10.0 | 16.30 | 27.30 | 39.51 |
| 12.5 | 19.40 | 32.73 | 48.88 |
| 15.0 | 22.53 | 37.69 | 58.08 |
| 17.5 | 25.44 | 42.81 | 67.72 |
| 20.0 | 28.34 | 47.93 | 78.76 |

The mean squared displacement of V, in Å²:

| Time (ps) | 1880 K | 2150 K | 2420 K |
| --- | --- | --- | --- |
| 0.1 | 0.26 | 0.31 | 0.37 |
| 0.2 | 0.52 | 0.65 | 0.79 |
| 0.3 | 0.72 | 0.92 | 1.16 |
| 0.4 | 0.88 | 1.16 | 1.49 |
| 0.7 | 1.27 | 1.78 | 2.36 |
| 1.2 | 1.80 | 2.72 | 3.73 |
| 1.9 | 2.46 | 4.04 | 5.54 |
| 3.1 | 3.54 | 6.24 | 8.61 |
| 5.0 | 5.14 | 9.60 | 13.28 |
| 7.5 | 7.15 | 13.86 | 19.43 |
| 10.0 | 9.07 | 18.34 | 25.70 |
| 12.5 | 11.13 | 22.57 | 32.12 |
| 15.0 | 12.96 | 26.68 | 38.17 |
| 17.5 | 14.94 | 30.32 | 45.14 |
| 20.0 | 16.58 | 33.86 | 52.47 |

The mean squared displacement of Cu, in Å²:

| Time (ps) | 1880 K | 2150 K | 2420 K |
| --- | --- | --- | --- |
| 0.1 | 0.48 | 0.57 | 0.68 |
| 0.2 | 1.18 | 1.48 | 1.82 |
| 0.3 | 1.79 | 2.31 | 2.91 |
| 0.4 | 2.30 | 3.05 | 3.91 |
| 0.7 | 3.61 | 4.99 | 6.57 |
| 1.2 | 5.55 | 7.89 | 10.66 |
| 1.9 | 8.14 | 12.07 | 16.46 |
| 3.1 | 12.53 | 19.14 | 26.39 |
| 5.0 | 19.00 | 30.40 | 42.37 |
| 7.5 | 27.08 | 45.44 | 63.80 |
| 10.0 | 34.93 | 59.98 | 85.64 |
| 12.5 | 42.95 | 74.39 | 107.19 |
| 15.0 | 51.36 | 88.17 | 130.46 |
| 17.5 | 58.84 | 100.66 | 155.02 |
| 20.0 | 66.73 | 115.81 | 181.36 |

The mean squared displacement of Y, in Å²:

| Time (ps) | 1880 K | 2150 K | 2420 K |
| --- | --- | --- | --- |
| 0.1 | 0.29 | 0.34 | 0.39 |
| 0.2 | 0.57 | 0.70 | 0.85 |
| 0.3 | 0.79 | 1.00 | 1.24 |
| 0.4 | 0.97 | 1.26 | 1.61 |
| 0.7 | 1.41 | 1.95 | 2.61 |
| 1.2 | 2.01 | 2.99 | 4.11 |
| 1.9 | 2.77 | 4.46 | 6.16 |
| 3.1 | 4.00 | 6.76 | 9.73 |
| 5.0 | 5.89 | 10.51 | 15.07 |
| 7.5 | 8.38 | 15.18 | 21.82 |
| 10.0 | 10.79 | 20.03 | 28.46 |
| 12.5 | 13.15 | 24.35 | 34.64 |
| 15.0 | 15.54 | 28.53 | 39.23 |
| 17.5 | 17.87 | 31.65 | 45.37 |
| 20.0 | 20.15 | 35.31 | 49.75 |

D is a sixth of the slope between a tenth and four tenths of the run, with an error from resampling the atoms. The table has it in 10⁻⁵ cm²/s, which is a tenth of an Å²/ps.

| Element | 1880 K | 2150 K | 2420 K |
| --- | --- | --- | --- |
| O | 2.07 ± 0.10 | 3.58 ± 0.15 | 6.30 ± 0.32 |
| V | 1.28 ± 0.11 | 2.72 ± 0.24 | 4.32 ± 0.39 |
| Cu | 5.31 ± 0.44 | 9.40 ± 0.79 | 15.34 ± 1.51 |
| Y | 1.58 ± 0.28 | 2.76 ± 0.31 | 3.85 ± 0.44 |

No ionic conductivity is given for a run that isn't fluid, or in which 3% of the anions or more are bonded to one another.

## Viscosity

The viscosity is V/kT times the integral of a shear stress's correlation with itself. Five independent shear stresses were followed, each in two halves of the run, and the error is the standard error of those ten. The table has the integral in mPa s against its upper limit.

| Limit (ps) | 1880 K | 2150 K | 2420 K |
| --- | --- | --- | --- |
| 0.2 | 2.23 ± 0.11 | 1.83 ± 0.08 | 1.54 ± 0.11 |
| 0.4 | 3.05 ± 0.22 | 2.34 ± 0.15 | 1.84 ± 0.19 |
| 0.6 | 3.63 ± 0.29 | 2.60 ± 0.17 | 1.95 ± 0.25 |
| 0.8 | 4.00 ± 0.37 | 2.89 ± 0.25 | 2.09 ± 0.28 |
| 1.0 | 4.28 ± 0.44 | 3.07 ± 0.29 | 2.16 ± 0.35 |
| 1.2 | 4.63 ± 0.51 | 3.22 ± 0.35 | 2.24 ± 0.39 |
| 1.4 | 4.93 ± 0.58 | 3.24 ± 0.36 | 2.16 ± 0.39 |
| 1.6 | 5.12 ± 0.64 | 3.40 ± 0.40 | 2.16 ± 0.41 |
| 1.8 | 5.27 ± 0.67 | 3.57 ± 0.45 | 2.13 ± 0.41 |
| 2.0 | 5.33 ± 0.66 | 3.48 ± 0.50 | 2.24 ± 0.42 |
| 2.2 | 5.43 ± 0.67 | 3.44 ± 0.52 | 2.28 ± 0.41 |
| 2.4 | 5.59 ± 0.66 | 3.41 ± 0.56 | 2.24 ± 0.38 |
| 2.6 | 5.76 ± 0.68 | 3.33 ± 0.57 | 2.17 ± 0.34 |
| 2.8 | 5.79 ± 0.71 | 3.18 ± 0.61 | 2.08 ± 0.35 |
| 3.0 | 5.72 ± 0.76 | 3.06 ± 0.60 | 1.99 ± 0.33 |
| 3.2 | 5.64 ± 0.85 | 3.07 ± 0.58 | 1.95 ± 0.29 |
| 3.4 | 5.61 ± 0.90 | 2.98 ± 0.59 | 2.00 ± 0.26 |
| 3.6 | 5.64 ± 0.91 | 2.96 ± 0.53 | 2.08 ± 0.26 |
| 3.8 | 5.58 ± 0.91 | 2.86 ± 0.52 | 2.04 ± 0.28 |
| 4.0 | 5.61 ± 0.90 | 2.64 ± 0.52 | 2.07 ± 0.33 |

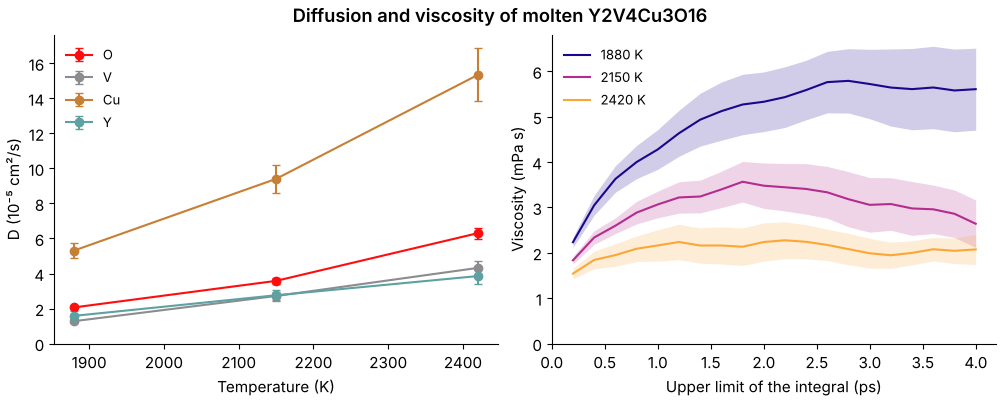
Each element's diffusion coefficient in molten Y2V4Cu3O16 against temperature (left), and the Green–Kubo integral of its shear stress with its standard error (right). Its noise grows with the limit, so a viscosity is read from the first stretch that rises by under 15%, if there is one, and leaves out any later drift.

Noise grows with the limit, so the value taken is the mean over the first stretch, from 0.6, 1, 1.4 or 2 ps to twice that, in which the integral rises by under 15%. Half that stretch's change is added to its error in quadrature. Failing such a stretch the last is used, and gives only a lower limit if the rise is larger than the error. At 1880 K it is 5.61 ± 0.79 mPa s, from 2 to 4 ps. At 2150 K it is 3.33 ± 0.44 mPa s, from 1 to 2 ps. At 2420 K it is 2.11 ± 0.35 mPa s, from 0.6 to 1.2 ps.
